# Inelastic neutron scattering: Mg2SbP3O12, polymorph S2

The nominal charges in Mg2SbP3O12 are Mg +2, Sb +5, P +5 and O -2.

The phonons here are calculated in the learned interatomic potential that was used for the structure search.

A neutron that creates a phonon loses that phonon's energy, so the scattering at each momentum transfer Q maps the spectrum. For one mode of angular frequency ω and eigenvector e, the strength is |Σ b·exp(−Q·U·Q/2)·(Q·e)/√m|²·(n + 1)·ħ/(2ω). Σ runs over the primitive cell's N atoms, b is the natural element's coherent scattering length in pymatgen's table, U the atom's mean square displacement, m its mass and n the mode's occupation. The dynamical matrix is taken at Q with the atoms' positions in its phases, so e already holds the phase factor through which the atoms interfere. S(Q, E) is the sum of the strengths in an energy bin, averaged over the directions of Q, and divided by N and by the bin's width. Modes under 0.1 THz are left out.

## Polymorph S2

The phonons are the learned potential's, from a supercell of 2628 atoms. In each of 40 shells of Q, 0.25 1/Å thick, 100 vectors were drawn at random. The table gives S(Q, E) in thousandths of fm² per meV and atom, averaged over ranges of Q in 1/Å. Empty rows are skipped. Below the optical modes the scattering comes from few of the vectors, and is the least sure. Warming fills the low modes, but its thermal factor also weakens every one-phonon line, so the warm spectrum can lie under the cold one at high energies.

| Energy (meV) | 20 K, Q 0 to 2 | 20 K, Q 2 to 4 | 20 K, Q 4 to 6 | 20 K, Q 6 to 8 | 20 K, Q 8 to 10 | 300 K, Q 2 to 10 |
| --- | --- | --- | --- | --- | --- | --- |
| 0.0 to 2.6 | 0.5 | 8.2 | 3.0 | 8.0 | 15.3 | 65.9 |
| 2.6 to 5.2 | 0.7 | 2.8 | 16.2 | 27.5 | 38.6 | 97.7 |
| 5.2 to 7.8 | 1.3 | 9.0 | 27.2 | 49.5 | 81.4 | 132.0 |
| 7.8 to 10.4 | 2.3 | 19.5 | 55.4 | 102.4 | 154.6 | 199.4 |
| 10.4 to 13.0 | 2.0 | 14.8 | 46.1 | 78.2 | 123.2 | 129.9 |
| 13.0 to 15.6 | 1.6 | 12.7 | 38.2 | 60.1 | 94.0 | 87.8 |
| 15.6 to 18.2 | 1.5 | 18.5 | 48.5 | 88.0 | 125.6 | 104.1 |
| 18.2 to 20.8 | 1.6 | 20.9 | 55.2 | 94.1 | 135.1 | 103.4 |
| 20.8 to 23.4 | 1.6 | 20.6 | 56.1 | 98.2 | 136.4 | 95.7 |
| 23.4 to 26.0 | 1.8 | 21.2 | 55.1 | 95.2 | 143.5 | 90.3 |
| 26.0 to 28.6 | 1.6 | 13.9 | 38.9 | 59.0 | 93.2 | 56.5 |
| 28.6 to 31.2 | 1.7 | 14.0 | 36.0 | 60.3 | 94.6 | 53.8 |
| 31.2 to 33.8 | 1.6 | 11.6 | 31.6 | 53.3 | 82.0 | 45.2 |
| 33.8 to 36.4 | 1.8 | 11.6 | 30.1 | 54.3 | 81.1 | 43.7 |
| 36.4 to 39.0 | 1.5 | 8.3 | 22.4 | 39.5 | 60.6 | 31.3 |
| 39.0 to 41.6 | 0.3 | 1.2 | 4.1 | 5.5 | 9.6 | 4.8 |
| 41.6 to 44.2 | 1.0 | 7.2 | 20.5 | 33.0 | 50.4 | 25.2 |
| 44.2 to 46.8 | 0.6 | 4.9 | 13.2 | 22.4 | 35.1 | 16.7 |
| 46.8 to 49.4 | 0.9 | 6.3 | 17.4 | 29.4 | 42.7 | 21.0 |
| 49.4 to 52.0 | 1.2 | 8.3 | 22.0 | 37.5 | 58.9 | 27.0 |
| 52.0 to 54.6 | 2.1 | 11.4 | 33.1 | 53.1 | 86.7 | 38.3 |
| 54.6 to 57.2 | 1.6 | 8.1 | 22.3 | 36.3 | 59.3 | 26.2 |
| 57.2 to 59.8 | 1.2 | 5.6 | 16.2 | 26.6 | 43.6 | 18.8 |
| 59.8 to 62.4 | 0.2 | 0.7 | 2.1 | 3.7 | 6.4 | 2.6 |
| 62.4 to 65.0 | 0.2 | 1.0 | 2.4 | 4.4 | 6.6 | 2.8 |
| 65.0 to 67.6 | 0.6 | 2.6 | 7.9 | 12.9 | 20.3 | 8.5 |
| 67.6 to 70.2 | 0.8 | 4.4 | 16.6 | 23.6 | 42.8 | 17.4 |
| 70.2 to 72.8 | 0.5 | 2.4 | 9.2 | 13.4 | 24.6 | 9.6 |
| 72.8 to 75.4 | 0.1 | 0.8 | 2.8 | 4.3 | 7.1 | 2.9 |
| 75.4 to 78.0 | 0.6 | 2.9 | 9.9 | 15.1 | 25.2 | 10.2 |
| 78.0 to 80.6 | 0.5 | 2.7 | 10.4 | 17.0 | 28.4 | 11.7 |
| 80.6 to 83.2 | 0.6 | 3.7 | 13.1 | 19.6 | 33.4 | 14.0 |
| 83.2 to 85.8 | 0.4 | 2.4 | 7.8 | 12.2 | 21.1 | 8.5 |
| 85.8 to 88.4 | 0.3 | 1.4 | 5.2 | 7.9 | 14.2 | 5.3 |
| 116.9 to 119.5 | 0.1 | 0.7 | 1.2 | 2.9 | 3.4 | 1.6 |
| 119.5 to 122.1 | 0.2 | 2.0 | 3.4 | 8.4 | 10.4 | 4.9 |
| 122.1 to 124.7 | 0.1 | 1.5 | 2.3 | 5.4 | 7.0 | 3.3 |
| 124.7 to 127.3 | 0.9 | 4.1 | 9.0 | 20.0 | 26.8 | 11.4 |
| 127.3 to 129.9 | 0.1 | 1.2 | 1.8 | 4.8 | 5.9 | 2.7 |
| 129.9 to 132.5 | 0.9 | 3.5 | 8.8 | 18.6 | 25.4 | 11.0 |
| 132.5 to 135.1 | 0.4 | 1.8 | 3.7 | 8.3 | 11.4 | 4.8 |
| 135.1 to 137.7 | 0.3 | 2.0 | 3.3 | 8.7 | 9.8 | 4.5 |
| 137.7 to 140.3 | 0.1 | 1.2 | 1.8 | 4.9 | 5.3 | 2.5 |
| 140.3 to 142.9 | 0.1 | 0.8 | 1.1 | 2.7 | 3.8 | 1.6 |
| 142.9 to 145.5 | 0.2 | 1.3 | 2.0 | 5.2 | 6.0 | 2.8 |
| 145.5 to 148.1 | 0.2 | 1.7 | 2.3 | 6.6 | 7.9 | 3.6 |
| 148.1 to 150.7 | 0.0 | 0.2 | 0.2 | 0.4 | 0.6 | 0.3 |
| 150.7 to 153.3 | 0.0 | 0.0 | 0.0 | 0.0 | 0.0 | 0.0 |
| 153.3 to 155.9 | 0.1 | 1.8 | 2.3 | 7.0 | 8.1 | 3.6 |
| 155.9 to 158.5 | 0.1 | 1.4 | 2.0 | 6.3 | 6.7 | 3.1 |
| 158.5 to 161.1 | 0.0 | 0.6 | 0.7 | 1.9 | 2.6 | 1.1 |
| 161.1 to 163.7 | 0.0 | 0.2 | 0.3 | 1.0 | 1.1 | 0.5 |
| 163.7 to 166.3 | 0.0 | 0.0 | 0.1 | 0.1 | 0.1 | 0.0 |

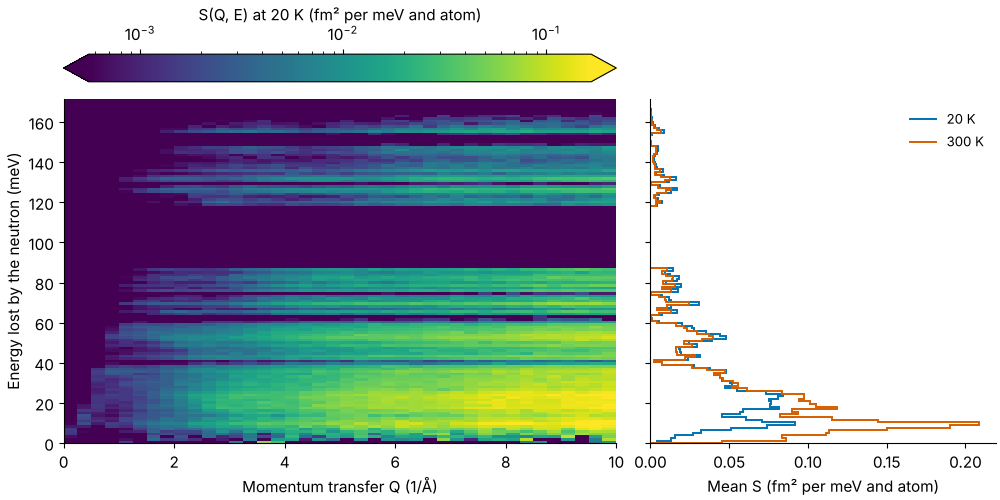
The coherent one-phonon scattering by a powder of S2 at 20 K (left, on a logarithmic scale), and its mean over Q from 2 to 10 1/Å at two temperatures (right). The speckle comes from sampling 100 vectors in each shell of Q.

These are the peaks of the mean spectrum at 20 K. A peak is a bin, 1.30 meV wide, that stands over three combined standard errors above the dip between it and any higher one. The search starts after the first bin that lies wholly above 0.1 THz, and at most the ten highest are listed.

| Energy (meV) | THz | S (fm² per meV and atom) | Standard error of S over ten batches of directions |
| --- | --- | --- | --- |
| 9.7 | 2.36 | 0.0919 | ±0.0019 |
| 17.5 | 4.24 | 0.0817 | ±0.0015 |
| 24.0 | 5.81 | 0.0841 | ±0.0020 |
| 29.2 | 7.07 | 0.0519 | ±0.0010 |
| 35.7 | 8.64 | 0.0482 | ±0.0008 |
| 43.5 | 10.52 | 0.0315 | ±0.0006 |
| 48.7 | 11.78 | 0.0298 | ±0.0005 |
| 52.6 | 12.72 | 0.0479 | ±0.0008 |
| 69.5 | 16.81 | 0.0307 | ±0.0005 |
| 78.6 | 19.01 | 0.0191 | ±0.0005 |

## Limits

The bars cover the sampling alone. Incoherent scattering, absorption, scattering by several phonons and the modes' widths are left out, as is which Q and E an instrument can reach. No separate long-range electric term is added to the phonons, so the splitting of longitudinal from transverse optical modes is missing at Γ and rough near it.
